# Thermoelectric transport: Na8Li7Ga7Cu8Br30, polymorph F1-3

The bands are VASP's, in r²SCAN, with a Hubbard U where the polymorph has one.

The nominal charges in Na8Li7Ga7Cu8Br30 are Na +1, Li +1, Ga +1, Cu +1 and Br -1.

## Thermoelectric transport in Na8Li7Ga7Cu8Br30 (F1-3)

The values are those of state F1-3, which stands for the polymorph. The bands, and any rates of scattering, are those of the calculation of the carriers.

### From the bands alone

The Seebeck coefficient S is the mean entropy that a carrier takes with it, over its charge. It depends on how the time between collisions changes with energy, and not on its size, so with few carriers, all of one kind, the bands nearly settle it. Rigid bands are filled to each doping. Two simple models show how much it hangs on the scattering: one time for all carriers, and a rate in proportion to the density of states, as sound waves give. σ/τ is the conductivity for each second of that one time. A mean S is tr(σS)/tr σ, in which each direction counts by its conductivity, so off-diagonal terms can put it outside the three entries shown. The second model's rate can turn the sign of S, which is that model's doing and no prediction. Where heat excites about as many carriers as the doping gives, electrons and holes cancel in S, which then hangs on the gap and on the ratio of their times.

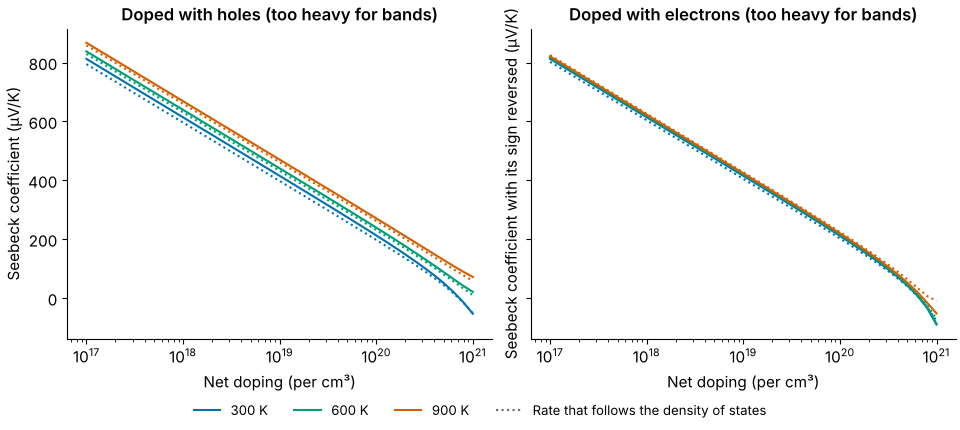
The Seebeck coefficient of Na8Li7Ga7Cu8Br30 (F1-3) from its bands alone, for grains side by side. Solid lines give every carrier the same time between collisions, and dotted ones a rate of scattering in proportion to the density of states. Where the carriers are too heavy for bands, the values are only formal.

With holes, which are too heavy for band transport, so that these are formal values, BoltzTraP2's sums give the following, with S in μV/K:

| T (K) | Net doping per cm³ | Fermi level into the band (eV) | S xx | S yy | S zz | Mean S | Mean S in the second model | σ/τ (S/(m s)) |
| --- | --- | --- | --- | --- | --- | --- | --- | --- |
| 300 | 10¹⁷ | −0.207 | +804 | +806 | +801 | +812 | +795 | 3.34×10¹⁴ |
| 300 | 3×10¹⁷ | −0.179 | +709 | +712 | +706 | +718 | +700 | 1.00×10¹⁵ |
| 300 | 10¹⁸ | −0.148 | +605 | +608 | +602 | +614 | +596 | 3.34×10¹⁵ |
| 300 | 3×10¹⁸ | −0.119 | +511 | +513 | +508 | +519 | +501 | 1.00×10¹⁶ |
| 300 | 10¹⁹ | −0.088 | +407 | +409 | +404 | +415 | +398 | 3.32×10¹⁶ |
| 300 | 3×10¹⁹ | −0.059 | +311 | +313 | +309 | +320 | +303 | 9.81×10¹⁶ |
| 300 | 10²⁰ | −0.025 | +204 | +206 | +204 | +213 | +197 | 3.10×10¹⁷ |
| 300 | 3×10²⁰ | +0.010 | +100 | +99 | +105 | +108 | +97 | 7.90×10¹⁷ |
| 300 | 10²¹ | +0.076 | −65 | −67 | +38 | −53 | −52 | 1.00×10¹⁸ |
| 600 | 10¹⁷ | −0.454 | +830 | +831 | +922 | +838 | +829 | 1.74×10¹⁴ |
| 600 | 3×10¹⁷ | −0.397 | +735 | +736 | +827 | +743 | +735 | 5.22×10¹⁴ |
| 600 | 10¹⁸ | −0.335 | +631 | +632 | +723 | +639 | +631 | 1.74×10¹⁵ |
| 600 | 3×10¹⁸ | −0.278 | +537 | +537 | +629 | +545 | +536 | 5.21×10¹⁵ |
| 600 | 10¹⁹ | −0.215 | +433 | +433 | +525 | +441 | +432 | 1.73×10¹⁶ |
| 600 | 3×10¹⁹ | −0.158 | +337 | +338 | +432 | +345 | +337 | 5.12×10¹⁶ |
| 600 | 10²⁰ | −0.093 | +231 | +231 | +333 | +239 | +231 | 1.63×10¹⁷ |
| 600 | 3×10²⁰ | −0.028 | +129 | +129 | +254 | +138 | +130 | 4.21×10¹⁷ |
| 600 | 10²¹ | +0.067 | +4 | +6 | +216 | +21 | +10 | 7.57×10¹⁷ |
| 900 | 10¹⁷ | −0.714 | +862 | +856 | +1006 | +867 | +858 | 1.09×10¹⁴ |
| 900 | 3×10¹⁷ | −0.628 | +767 | +762 | +911 | +773 | +764 | 3.26×10¹⁴ |
| 900 | 10¹⁸ | −0.535 | +663 | +658 | +807 | +669 | +660 | 1.09×10¹⁵ |
| 900 | 3×10¹⁸ | −0.450 | +568 | +563 | +713 | +574 | +565 | 3.26×10¹⁵ |
| 900 | 10¹⁹ | −0.356 | +465 | +459 | +609 | +470 | +461 | 1.08×10¹⁶ |
| 900 | 3×10¹⁹ | −0.270 | +370 | +364 | +515 | +375 | +366 | 3.21×10¹⁶ |
| 900 | 10²⁰ | −0.174 | +265 | +259 | +414 | +271 | +262 | 1.03×10¹⁷ |
| 900 | 3×10²⁰ | −0.081 | +168 | +161 | +325 | +174 | +164 | 2.75×10¹⁷ |
| 900 | 10²¹ | +0.041 | +70 | +51 | +233 | +72 | +58 | 6.02×10¹⁷ |

With four different tenths of the k-points left out of the fit, the mean S at 300 K and 10¹⁹ holes per cm³ is +414.0, +414.5, +415.0 and +413.8.

With electrons, which are too heavy for band transport, so that these are formal values, BoltzTraP2's sums give the following, with S in μV/K:

| T (K) | Net doping per cm³ | Fermi level into the band (eV) | S xx | S yy | S zz | Mean S | Mean S in the second model | σ/τ (S/(m s)) |
| --- | --- | --- | --- | --- | --- | --- | --- | --- |
| 300 | 10¹⁷ | −0.218 | −816 | −807 | −813 | −812 | −802 | 2.03×10¹⁴ |
| 300 | 3×10¹⁷ | −0.190 | −721 | −712 | −719 | −718 | −708 | 6.08×10¹⁴ |
| 300 | 10¹⁸ | −0.158 | −618 | −609 | −615 | −614 | −604 | 2.03×10¹⁵ |
| 300 | 3×10¹⁸ | −0.130 | −523 | −514 | −520 | −519 | −509 | 6.07×10¹⁵ |
| 300 | 10¹⁹ | −0.099 | −419 | −410 | −416 | −415 | −405 | 2.01×10¹⁶ |
| 300 | 3×10¹⁹ | −0.070 | −323 | −314 | −320 | −319 | −309 | 5.94×10¹⁶ |
| 300 | 10²⁰ | −0.037 | −215 | −206 | −212 | −211 | −202 | 1.87×10¹⁷ |
| 300 | 3×10²⁰ | −0.003 | −106 | −97 | −104 | −103 | −97 | 4.67×10¹⁷ |
| 300 | 10²¹ | +0.061 | +88 | +96 | +90 | +90 | +78 | 5.08×10¹⁷ |
| 600 | 10¹⁷ | −0.462 | −819 | −814 | −818 | −817 | −816 | 1.04×10¹⁴ |
| 600 | 3×10¹⁷ | −0.405 | −724 | −720 | −723 | −723 | −721 | 3.11×10¹⁴ |
| 600 | 10¹⁸ | −0.343 | −621 | −616 | −619 | −619 | −618 | 1.04×10¹⁵ |
| 600 | 3×10¹⁸ | −0.286 | −526 | −521 | −524 | −524 | −523 | 3.11×10¹⁵ |
| 600 | 10¹⁹ | −0.223 | −422 | −417 | −420 | −420 | −419 | 1.03×10¹⁶ |
| 600 | 3×10¹⁹ | −0.166 | −326 | −321 | −324 | −324 | −323 | 3.04×10¹⁶ |
| 600 | 10²⁰ | −0.100 | −217 | −213 | −216 | −216 | −215 | 9.59×10¹⁶ |
| 600 | 3×10²⁰ | −0.034 | −108 | −103 | −107 | −107 | −107 | 2.41×10¹⁷ |
| 600 | 10²¹ | +0.086 | +86 | +91 | +88 | +88 | +71 | 2.67×10¹⁷ |
| 900 | 10¹⁷ | −0.707 | −823 | −820 | −821 | −821 | −825 | 6.95×10¹³ |
| 900 | 3×10¹⁷ | −0.622 | −729 | −725 | −726 | −726 | −730 | 2.09×10¹⁴ |
| 900 | 10¹⁸ | −0.529 | −625 | −622 | −622 | −623 | −626 | 6.95×10¹⁴ |
| 900 | 3×10¹⁸ | −0.443 | −530 | −527 | −527 | −528 | −532 | 2.08×10¹⁵ |
| 900 | 10¹⁹ | −0.350 | −426 | −423 | −423 | −424 | −427 | 6.90×10¹⁵ |
| 900 | 3×10¹⁹ | −0.263 | −330 | −327 | −327 | −328 | −332 | 2.04×10¹⁶ |
| 900 | 10²⁰ | −0.165 | −222 | −219 | −219 | −220 | −224 | 6.43×10¹⁶ |
| 900 | 3×10²⁰ | −0.066 | −114 | −111 | −111 | −112 | −119 | 1.62×10¹⁷ |
| 900 | 10²¹ | +0.111 | +40 | +41 | +63 | +52 | +10 | 1.92×10¹⁷ |

With four different tenths of the k-points left out of the fit, the mean S at 300 K and 10¹⁹ electrons per cm³ is −414.1, −414.6, −415.1 and −414.7.

### Limits

The error bar on a Seebeck coefficient from the bands alone is its largest change when a tenth of the k-points is left out of the fit. That covers the sampling alone, and not the functional or the model. Spin–orbit coupling is left out of F1-3, though heavy elements make up much of a band edge in the run that relaxed the cell, so that side's mass is uncertain. No power factor is given for holes. The holes' conductivity mass is over 3 electron masses, so they would go only about an atomic spacing between collisions, and band transport doesn't describe them. No power factor is given for electrons. The electrons' conductivity mass is over 3 electron masses, so they would go only about an atomic spacing between collisions, and band transport doesn't describe them. The holes are so heavy that they may hop, and the Seebeck coefficient of a band then doesn't apply. The electrons are so heavy that they may hop, and the Seebeck coefficient of a band then doesn't apply. The bands are taken as rigid, and as they are at 0 K. Whether the crystal can be doped so far, or survives these temperatures, isn't decided here.
